# The melt: density, structure, diffusion and viscosity: RbVPo3, polymorph S50

The nominal charges in RbVPo3 are Rb +1, V +5 and Po -2.

Classical molecular dynamics of the melt in the open learned potential PET-MAD (pet-mad-s v1.6.0), which learned r²SCAN, with diffusion from mean squared displacements and viscosity from the Green–Kubo relation. A melt has no memory of a polymorph, so this holds for the composition. The box holds 160 atoms for 41 ps, so the melt cannot part into two liquids or lose a gas as a real one might, and diffusion in so small a box is somewhat too slow. The nuclei are classical, and the potential has no explicit electrons. PET-MAD has no spin–orbit coupling, and no bar covers that. The atomic mass is taken as 209 for Po, and the heat and damage of radioactive decay are left out.

A box of 160 atoms was melted at 1593 K and drawn out into a cube. Copies were run at 1.05, 1.2 and 1.35 times 950 K, from which a slab of polymorph S50 showed signs of melting beside its melt in the runs on the crystal. The melting point may lie well below that. Each settled for 6 ps and was measured for 10 ps at zero pressure, and then ran for 25 ps at its mean volume with a weak thermostat. The time step was 3 fs.

A run is left out if it swelled to over 2.5 times the volume of the crystal at rest, as when something boils off, or if its volume drifted steadily by over 6% from the first three tenths of the measured stretch to the last three. So is any run hotter than one that swelled.

| T (K) | Volume over the crystal's | Drift (%) | Kept |
| --- | --- | --- | --- |
| 1000 | 1.42 ± 0.03 | 3.9 | yes |
| 1140 | 1.44 ± 0.04 | 2.5 | yes |
| 1280 | 1.45 ± 0.03 | 2.9 | yes |

At 1000 K the volume still changed by over 3%, so the values there are rough.

## Density and heat capacity

The enthalpy is measured from the crystal at rest, whose volume is 35.04 Å³ per atom. Errors are from five blocks, and are doubled, since a melt's blocks are correlated. The density is 1.66054 × 152.671/V, where 152.671 is the mean atomic mass.

| T set (K) | T found (K) | Enthalpy (meV/atom) | V (Å³/atom) | Density (g/cm³) |
| --- | --- | --- | --- | --- |
| 1000 | 1035 | 364.2 ± 8.0 | 49.59 ± 0.94 | 5.112 ± 0.096 |
| 1140 | 1143 | 392.9 ± 10.2 | 50.37 ± 1.50 | 5.033 ± 0.150 |
| 1280 | 1287 | 456.5 ± 5.4 | 50.70 ± 1.05 | 5.001 ± 0.104 |

A melt that is still settling, or boiling, shows a drift. These are successive tenths of each measured stretch, as the enthalpy and V.

| Tenth | 1000 K | 1140 K | 1280 K |
| --- | --- | --- | --- |
| 1 | 342.9, 49.03 | 397.8, 48.94 | 441.3, 49.74 |
| 2 | 359.9, 48.47 | 398.1, 49.07 | 454.6, 50.89 |
| 3 | 350.4, 49.20 | 389.6, 48.71 | 450.7, 49.79 |
| 4 | 364.8, 48.60 | 408.6, 49.41 | 453.9, 49.02 |
| 5 | 381.2, 47.88 | 404.8, 51.27 | 461.4, 49.49 |
| 6 | 369.7, 49.85 | 398.7, 53.28 | 456.3, 50.85 |
| 7 | 370.1, 50.44 | 395.2, 53.05 | 471.0, 51.76 |
| 8 | 370.0, 51.77 | 392.7, 51.34 | 451.6, 50.35 |
| 9 | 360.3, 50.91 | 378.6, 49.82 | 447.9, 51.55 |
| 10 | 369.9, 49.73 | 370.1, 49.26 | 470.0, 52.90 |

A straight line's slope is Σ (T − T̄) y / Σ (T − T̄)², with the temperatures found, and its error is from the points' errors or their scatter, whichever is larger. With y = ln V the expansion is 2.73/31968 = 85 ± 112 × 10⁻⁶/K, and with y the enthalpy the heat capacity is 11840/31968 = 0.3704 meV/K per atom, or 4.30 ± 0.58 k.

## Structure

g(r) is the density of one element's atoms at a distance r from another's, over their mean density. It was gathered in steps of 0.05 Å, and is printed in steps of 0.1 Å from the first that isn't empty.

At 1000 K:

| r (Å) | V–V | V–Rb | V–Po | Rb–Rb | Rb–Po | Po–Po |
| --- | --- | --- | --- | --- | --- | --- |
| 1.85 | 0.17 | 0 | 0 | 0 | 0 | 0 |
| 1.95 | 0.51 | 0 | 0 | 0 | 0 | 0 |
| 2.05 | 1.59 | 0 | 0 | 0 | 0 | 0 |
| 2.15 | 4.51 | 0 | 0 | 0 | 0 | 0 |
| 2.25 | 7.29 | 0 | 0.01 | 0 | 0 | 0 |
| 2.35 | 8.66 | 0 | 0.22 | 0 | 0 | 0 |
| 2.45 | 8.53 | 0 | 2.21 | 0 | 0 | 0 |
| 2.55 | 8.17 | 0 | 5.74 | 0 | 0 | 0 |
| 2.65 | 6.82 | 0 | 8.16 | 0 | 0 | 0.01 |
| 2.75 | 6.24 | 0 | 7.64 | 0 | 0 | 0.11 |
| 2.85 | 4.90 | 0 | 5.40 | 0 | 0 | 0.47 |
| 2.95 | 3.48 | 0 | 3.49 | 0 | 0 | 0.94 |
| 3.05 | 2.45 | 0 | 2.26 | 0 | 0.01 | 1.10 |
| 3.15 | 1.28 | 0 | 1.14 | 0 | 0.13 | 1.08 |
| 3.25 | 0.69 | 0.03 | 0.65 | 0 | 0.34 | 0.98 |
| 3.35 | 0.36 | 0.04 | 0.42 | 0.02 | 0.76 | 0.96 |
| 3.45 | 0.23 | 0.08 | 0.27 | 0.02 | 1.51 | 0.87 |
| 3.55 | 0.20 | 0.14 | 0.22 | 0.05 | 2.01 | 0.94 |
| 3.65 | 0.04 | 0.27 | 0.18 | 0.04 | 2.21 | 0.95 |
| 3.75 | 0.07 | 0.34 | 0.23 | 0.18 | 2.47 | 1.13 |
| 3.85 | 0.04 | 0.44 | 0.31 | 0.21 | 2.60 | 1.40 |
| 3.95 | 0.06 | 0.54 | 0.47 | 0.26 | 2.36 | 1.47 |
| 4.05 | 0.11 | 0.70 | 0.55 | 0.26 | 2.23 | 1.62 |
| 4.15 | 0.10 | 1.03 | 0.71 | 0.44 | 1.96 | 1.79 |
| 4.25 | 0.22 | 1.12 | 0.81 | 0.60 | 1.78 | 1.80 |
| 4.35 | 0.29 | 1.08 | 0.92 | 0.52 | 1.59 | 1.61 |
| 4.45 | 0.35 | 1.17 | 0.90 | 0.76 | 1.43 | 1.42 |
| 4.55 | 0.34 | 1.16 | 0.99 | 0.80 | 1.28 | 1.32 |
| 4.65 | 0.31 | 1.33 | 1.03 | 0.97 | 1.15 | 1.06 |
| 4.75 | 0.31 | 1.20 | 1.14 | 0.80 | 1.05 | 1.02 |
| 4.85 | 0.19 | 1.26 | 1.06 | 1.11 | 1.01 | 0.86 |
| 4.95 | 0.27 | 1.33 | 1.20 | 1.09 | 0.91 | 0.82 |
| 5.05 | 0.25 | 1.33 | 1.20 | 1.07 | 0.84 | 0.76 |
| 5.15 | 0.25 | 1.37 | 1.04 | 1.10 | 0.80 | 0.77 |
| 5.25 | 0.34 | 1.10 | 1.02 | 1.04 | 0.82 | 0.73 |
| 5.35 | 0.30 | 1.35 | 1.01 | 1.37 | 0.80 | 0.73 |
| 5.45 | 0.22 | 1.26 | 0.88 | 1.17 | 0.79 | 0.77 |
| 5.55 | 0.19 | 1.22 | 0.76 | 1.25 | 0.80 | 0.80 |
| 5.65 | 0.23 | 1.26 | 0.73 | 1.21 | 0.72 | 0.82 |
| 5.75 | 0.25 | 1.33 | 0.69 | 1.27 | 0.75 | 0.80 |
| 5.85 | 0.24 | 1.50 | 0.67 | 1.26 | 0.79 | 0.78 |
| 5.95 | 0.18 | 1.52 | 0.65 | 1.30 | 0.76 | 0.83 |

At 1140 K:

| r (Å) | V–V | V–Rb | V–Po | Rb–Rb | Rb–Po | Po–Po |
| --- | --- | --- | --- | --- | --- | --- |
| 1.75 | 0.07 | 0 | 0 | 0 | 0 | 0 |
| 1.85 | 0.17 | 0 | 0 | 0 | 0 | 0 |
| 1.95 | 0.16 | 0 | 0 | 0 | 0 | 0 |
| 2.05 | 1.93 | 0 | 0 | 0 | 0 | 0 |
| 2.15 | 5.52 | 0 | 0 | 0 | 0 | 0 |
| 2.25 | 9.10 | 0 | 0.01 | 0 | 0 | 0 |
| 2.35 | 10.87 | 0 | 0.25 | 0 | 0 | 0 |
| 2.45 | 11.77 | 0 | 1.83 | 0 | 0 | 0 |
| 2.55 | 10.44 | 0 | 4.90 | 0 | 0 | 0 |
| 2.65 | 8.79 | 0 | 7.18 | 0 | 0 | 0.01 |
| 2.75 | 7.74 | 0 | 6.95 | 0 | 0 | 0.20 |
| 2.85 | 5.69 | 0 | 5.64 | 0 | 0 | 0.67 |
| 2.95 | 4.29 | 0.01 | 3.77 | 0 | 0.01 | 1.10 |
| 3.05 | 2.55 | 0 | 2.39 | 0.02 | 0.04 | 1.23 |
| 3.15 | 1.84 | 0 | 1.44 | 0 | 0.15 | 1.14 |
| 3.25 | 1.26 | 0.05 | 0.93 | 0.04 | 0.49 | 1.03 |
| 3.35 | 0.61 | 0.03 | 0.62 | 0.05 | 0.91 | 0.93 |
| 3.45 | 0.57 | 0.07 | 0.34 | 0.07 | 1.49 | 1.04 |
| 3.55 | 0.31 | 0.10 | 0.32 | 0.06 | 1.85 | 0.98 |
| 3.65 | 0.21 | 0.14 | 0.35 | 0.13 | 2.37 | 1.06 |
| 3.75 | 0.13 | 0.24 | 0.34 | 0.21 | 2.35 | 1.26 |
| 3.85 | 0.26 | 0.32 | 0.41 | 0.29 | 2.37 | 1.32 |
| 3.95 | 0.25 | 0.53 | 0.48 | 0.30 | 2.29 | 1.38 |
| 4.05 | 0.64 | 0.53 | 0.71 | 0.49 | 2.08 | 1.57 |
| 4.15 | 0.54 | 0.75 | 0.80 | 0.42 | 1.98 | 1.48 |
| 4.25 | 0.65 | 0.74 | 0.99 | 0.53 | 1.73 | 1.46 |
| 4.35 | 0.58 | 0.91 | 1.06 | 0.63 | 1.56 | 1.45 |
| 4.45 | 0.58 | 1.00 | 1.19 | 0.69 | 1.43 | 1.37 |
| 4.55 | 0.49 | 1.01 | 1.16 | 0.79 | 1.31 | 1.18 |
| 4.65 | 0.58 | 1.00 | 1.12 | 0.92 | 1.14 | 1.04 |
| 4.75 | 0.35 | 1.18 | 1.16 | 0.80 | 1.12 | 0.96 |
| 4.85 | 0.29 | 1.13 | 1.17 | 1.16 | 0.97 | 0.94 |
| 4.95 | 0.19 | 1.13 | 1.11 | 1.16 | 0.93 | 0.83 |
| 5.05 | 0.27 | 1.02 | 1.13 | 1.03 | 0.86 | 0.77 |
| 5.15 | 0.24 | 1.06 | 1.15 | 1.14 | 0.91 | 0.73 |
| 5.25 | 0.25 | 1.15 | 1.03 | 1.09 | 0.85 | 0.81 |
| 5.35 | 0.25 | 1.26 | 0.96 | 1.07 | 0.80 | 0.79 |
| 5.45 | 0.26 | 1.18 | 0.94 | 1.12 | 0.81 | 0.80 |
| 5.55 | 0.27 | 1.30 | 0.86 | 1.26 | 0.82 | 0.83 |
| 5.65 | 0.21 | 1.34 | 0.78 | 1.28 | 0.80 | 0.81 |
| 5.75 | 0.28 | 1.40 | 0.68 | 1.02 | 0.75 | 0.84 |
| 5.85 | 0.27 | 1.35 | 0.70 | 1.17 | 0.76 | 0.80 |
| 5.95 | 0.22 | 1.49 | 0.72 | 1.16 | 0.82 | 0.86 |

At 1280 K:

| r (Å) | V–V | V–Rb | V–Po | Rb–Rb | Rb–Po | Po–Po |
| --- | --- | --- | --- | --- | --- | --- |
| 1.75 | 0.13 | 0 | 0 | 0 | 0 | 0 |
| 1.85 | 0.18 | 0 | 0 | 0 | 0 | 0 |
| 1.95 | 0.62 | 0 | 0 | 0 | 0 | 0 |
| 2.05 | 2.92 | 0 | 0 | 0 | 0 | 0 |
| 2.15 | 6.02 | 0 | 0 | 0 | 0 | 0 |
| 2.25 | 9.22 | 0 | 0 | 0 | 0 | 0 |
| 2.35 | 11.77 | 0 | 0.28 | 0 | 0 | 0 |
| 2.45 | 11.38 | 0 | 1.78 | 0 | 0 | 0 |
| 2.55 | 9.58 | 0 | 4.80 | 0 | 0 | 0 |
| 2.65 | 9.86 | 0 | 6.66 | 0 | 0 | 0.06 |
| 2.75 | 8.51 | 0 | 6.75 | 0 | 0 | 0.24 |
| 2.85 | 6.21 | 0 | 5.25 | 0 | 0 | 0.81 |
| 2.95 | 4.39 | 0 | 3.65 | 0 | 0.01 | 1.13 |
| 3.05 | 3.26 | 0.01 | 2.52 | 0 | 0.03 | 1.28 |
| 3.15 | 2.09 | 0 | 1.41 | 0 | 0.28 | 1.19 |
| 3.25 | 1.24 | 0.04 | 1.02 | 0.04 | 0.54 | 1.07 |
| 3.35 | 0.72 | 0.04 | 0.69 | 0.14 | 0.99 | 1.02 |
| 3.45 | 0.60 | 0.07 | 0.45 | 0.10 | 1.51 | 1.01 |
| 3.55 | 0.34 | 0.13 | 0.39 | 0.11 | 1.87 | 1.02 |
| 3.65 | 0.41 | 0.16 | 0.29 | 0.15 | 2.20 | 1.11 |
| 3.75 | 0.27 | 0.22 | 0.34 | 0.27 | 2.20 | 1.15 |
| 3.85 | 0.20 | 0.31 | 0.46 | 0.33 | 2.39 | 1.25 |
| 3.95 | 0.48 | 0.43 | 0.56 | 0.40 | 2.31 | 1.32 |
| 4.05 | 0.65 | 0.68 | 0.69 | 0.44 | 1.94 | 1.38 |
| 4.15 | 0.63 | 0.68 | 0.94 | 0.41 | 1.76 | 1.34 |
| 4.25 | 0.86 | 0.73 | 1.06 | 0.69 | 1.63 | 1.41 |
| 4.35 | 0.94 | 0.79 | 1.16 | 0.69 | 1.54 | 1.33 |
| 4.45 | 0.94 | 0.91 | 1.10 | 0.63 | 1.36 | 1.35 |
| 4.55 | 0.99 | 0.84 | 1.13 | 0.80 | 1.21 | 1.24 |
| 4.65 | 0.74 | 0.86 | 1.25 | 0.87 | 1.16 | 1.06 |
| 4.75 | 0.63 | 0.99 | 1.16 | 1.06 | 1.11 | 1.05 |
| 4.85 | 0.63 | 1.01 | 1.13 | 1.07 | 1.01 | 0.91 |
| 4.95 | 0.55 | 0.96 | 1.15 | 1.01 | 0.95 | 0.92 |
| 5.05 | 0.53 | 1.11 | 1.20 | 1.11 | 0.90 | 0.81 |
| 5.15 | 0.52 | 1.13 | 1.14 | 1.09 | 0.87 | 0.82 |
| 5.25 | 0.43 | 1.09 | 1.11 | 1.06 | 0.84 | 0.83 |
| 5.35 | 0.41 | 1.30 | 1.05 | 1.05 | 0.84 | 0.78 |
| 5.45 | 0.36 | 1.21 | 0.91 | 1.13 | 0.85 | 0.81 |
| 5.55 | 0.26 | 1.23 | 0.89 | 1.17 | 0.86 | 0.83 |
| 5.65 | 0.33 | 1.36 | 0.85 | 1.11 | 0.82 | 0.80 |
| 5.75 | 0.34 | 1.29 | 0.75 | 1.20 | 0.75 | 0.82 |
| 5.85 | 0.36 | 1.31 | 0.73 | 1.28 | 0.84 | 0.83 |
| 5.95 | 0.33 | 1.35 | 0.72 | 1.36 | 0.84 | 0.83 |

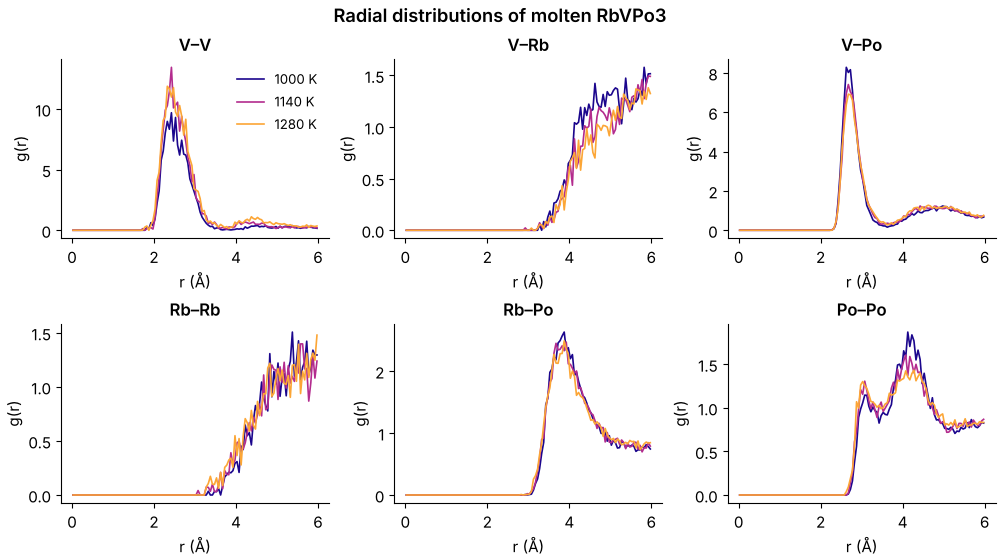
The radial distribution of each pair of elements in molten RbVPo3, at 1000, 1140 and 1280 K.

The number of neighbours is the integral of 4πr²ρ g(r) out to the minimum after the first peak, on the finer steps. A peak under 0.8 doesn't count, and a pair is left out unless g(r), smoothed, then falls to under 1 and under 0.6 of the peak within the range gathered.

| T (K) | Pair | Peak (Å) | Height | Minimum (Å) | Of the second round the first | Of the first round the second |
| --- | --- | --- | --- | --- | --- | --- |
| 1000 | V–V | 2.43 | 9.7 | 3.90 | 2.22 | 2.22 |
| 1140 | V–V | 2.43 | 13.4 | 3.75 | 2.80 | 2.80 |
| 1280 | V–V | 2.33 | 11.9 | 3.85 | 2.98 | 2.98 |
| 1000 | V–Po | 2.62 | 8.3 | 3.65 | 4.44 | 1.48 |
| 1140 | V–Po | 2.68 | 7.4 | 3.55 | 4.27 | 1.42 |
| 1280 | V–Po | 2.68 | 6.9 | 3.70 | 4.25 | 1.42 |
| 1000 | Rb–Po | 3.88 | 2.6 | 5.70 | 9.69 | 3.23 |
| 1140 | Rb–Po | 3.93 | 2.5 | 5.80 | 9.96 | 3.32 |
| 1280 | Rb–Po | 3.88 | 2.5 | 5.75 | 9.62 | 3.21 |

The same integral, out to about a covalent bond's length, shows bonds between elements that were given negative nominal charges, which those charges don't allow for. The crystal's are counted for as many atoms. All runs began from one melt, so any beyond the crystal's may have formed while that was made.

| T (K) | Pair | Within (Å) | Bonds in the box |
| --- | --- | --- | --- |
| crystal at rest | Po–Po | 3.20 | 0.0 |
| 1000 | Po–Po | 3.20 | 24.7 |
| 1140 | Po–Po | 3.20 | 28.3 |
| 1280 | Po–Po | 3.20 | 30.3 |

## Diffusion

The mean squared displacement of V, in Å²:

| Time (ps) | 1000 K | 1140 K | 1280 K |
| --- | --- | --- | --- |
| 0.1 | 0.16 | 0.20 | 0.22 |
| 0.2 | 0.24 | 0.29 | 0.33 |
| 0.3 | 0.36 | 0.43 | 0.50 |
| 0.5 | 0.57 | 0.67 | 0.81 |
| 0.8 | 0.94 | 1.06 | 1.34 |
| 1.1 | 1.31 | 1.46 | 1.91 |
| 1.7 | 1.97 | 2.25 | 3.02 |
| 2.5 | 2.75 | 3.22 | 4.45 |
| 3.8 | 3.91 | 4.60 | 6.59 |
| 5.0 | 4.97 | 5.79 | 8.72 |
| 6.2 | 5.72 | 6.72 | 10.24 |
| 7.5 | 6.63 | 8.05 | 11.48 |
| 8.8 | 7.58 | 9.02 | 12.46 |
| 10.0 | 8.68 | 10.00 | 13.39 |

The mean squared displacement of Rb, in Å²:

| Time (ps) | 1000 K | 1140 K | 1280 K |
| --- | --- | --- | --- |
| 0.1 | 0.27 | 0.30 | 0.34 |
| 0.2 | 0.85 | 0.96 | 1.10 |
| 0.3 | 1.43 | 1.63 | 1.88 |
| 0.5 | 2.28 | 2.63 | 3.17 |
| 0.8 | 3.22 | 3.87 | 4.76 |
| 1.1 | 4.01 | 5.03 | 6.14 |
| 1.7 | 5.40 | 7.24 | 8.61 |
| 2.5 | 7.19 | 9.87 | 11.80 |
| 3.8 | 9.87 | 13.75 | 17.06 |
| 5.0 | 12.67 | 18.00 | 22.05 |
| 6.2 | 14.76 | 21.94 | 26.90 |
| 7.5 | 17.16 | 25.70 | 32.00 |
| 8.8 | 19.69 | 29.55 | 37.35 |
| 10.0 | 21.80 | 33.47 | 42.93 |

The mean squared displacement of Po, in Å²:

| Time (ps) | 1000 K | 1140 K | 1280 K |
| --- | --- | --- | --- |
| 0.1 | 0.10 | 0.12 | 0.13 |
| 0.2 | 0.33 | 0.39 | 0.43 |
| 0.3 | 0.57 | 0.68 | 0.77 |
| 0.5 | 1.02 | 1.25 | 1.46 |
| 0.8 | 1.71 | 2.15 | 2.56 |
| 1.1 | 2.34 | 3.05 | 3.72 |
| 1.7 | 3.48 | 4.82 | 6.00 |
| 2.5 | 4.83 | 7.09 | 8.86 |
| 3.8 | 6.90 | 10.48 | 13.24 |
| 5.0 | 8.90 | 13.74 | 17.47 |
| 6.2 | 10.55 | 16.73 | 21.17 |
| 7.5 | 12.56 | 20.06 | 24.80 |
| 8.8 | 14.45 | 23.45 | 28.41 |
| 10.0 | 16.38 | 26.65 | 31.68 |

D is a sixth of the slope between a tenth and four tenths of the run, with an error from resampling the atoms. The table has it in 10⁻⁵ cm²/s, which is a tenth of an Å²/ps.

| Element | 1000 K | 1140 K | 1280 K |
| --- | --- | --- | --- |
| V | 1.27 ± 0.18 | 1.49 ± 0.21 | 1.96 ± 0.18 |
| Rb | 3.22 ± 0.40 | 5.22 ± 0.62 | 6.82 ± 0.85 |
| Po | 2.53 ± 0.23 | 4.31 ± 0.39 | 5.03 ± 0.37 |

## Viscosity

The viscosity is V/kT times the integral of a shear stress's correlation with itself. Five independent shear stresses were followed, each in two halves of the run, and the error is the standard error of those ten. The table has the integral in mPa s against its upper limit.

| Limit (ps) | 1000 K | 1140 K | 1280 K |
| --- | --- | --- | --- |
| 0.2 | 0.79 ± 0.06 | 0.80 ± 0.04 | 0.68 ± 0.06 |
| 0.4 | 0.76 ± 0.12 | 0.71 ± 0.08 | 0.58 ± 0.07 |
| 0.6 | 0.84 ± 0.16 | 0.72 ± 0.08 | 0.58 ± 0.09 |
| 0.8 | 0.99 ± 0.21 | 0.87 ± 0.11 | 0.66 ± 0.11 |
| 1.0 | 1.11 ± 0.24 | 0.91 ± 0.13 | 0.70 ± 0.10 |
| 1.2 | 1.17 ± 0.26 | 0.91 ± 0.14 | 0.62 ± 0.11 |
| 1.4 | 1.19 ± 0.29 | 0.96 ± 0.16 | 0.62 ± 0.15 |
| 1.6 | 1.25 ± 0.29 | 0.94 ± 0.20 | 0.61 ± 0.17 |
| 1.8 | 1.25 ± 0.25 | 0.88 ± 0.19 | 0.64 ± 0.18 |
| 2.0 | 1.17 ± 0.26 | 0.95 ± 0.16 | 0.66 ± 0.18 |
| 2.2 | 1.16 ± 0.27 | 0.96 ± 0.17 | 0.69 ± 0.14 |
| 2.4 | 1.10 ± 0.25 | 0.92 ± 0.19 | 0.73 ± 0.16 |
| 2.6 | 1.00 ± 0.24 | 0.98 ± 0.18 | 0.77 ± 0.17 |
| 2.8 | 0.93 ± 0.25 | 0.99 ± 0.19 | 0.79 ± 0.14 |
| 3.0 | 0.87 ± 0.28 | 0.95 ± 0.18 | 0.79 ± 0.14 |
| 3.2 | 0.81 ± 0.32 | 0.92 ± 0.16 | 0.72 ± 0.14 |
| 3.4 | 0.83 ± 0.34 | 0.87 ± 0.14 | 0.67 ± 0.17 |
| 3.6 | 0.74 ± 0.37 | 0.84 ± 0.14 | 0.59 ± 0.17 |
| 3.8 | 0.65 ± 0.39 | 0.86 ± 0.18 | 0.64 ± 0.17 |
| 4.0 | 0.68 ± 0.38 | 0.87 ± 0.20 | 0.61 ± 0.18 |

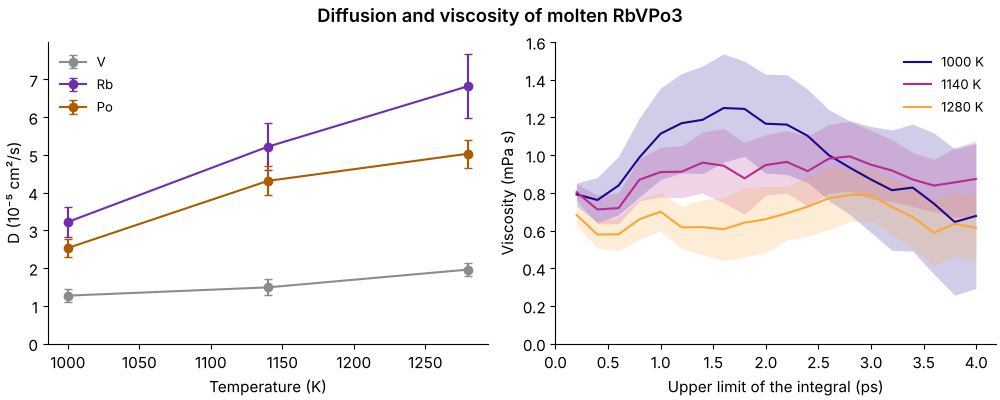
Each element's diffusion coefficient in molten RbVPo3 against temperature (left), and the Green–Kubo integral of its shear stress with its standard error (right). Its noise grows with the limit, so a viscosity is read from the first stretch that rises by under 15%, if there is one, and leaves out any later drift.

Noise grows with the limit, so the value taken is the mean over the first stretch, from 0.6, 1, 1.4 or 2 ps to twice that, in which the integral rises by under 15%. Half that stretch's change is added to its error in quadrature. Failing such a stretch the last is used, and gives only a lower limit if the rise is larger than the error. At 1000 K it is 1.19 ± 0.27 mPa s, from 1 to 2 ps. At 1140 K it is 0.93 ± 0.16 mPa s, from 1 to 2 ps. At 1280 K it is 0.64 ± 0.10 mPa s, from 0.6 to 1.2 ps.
